# Optical properties: NaInAgHgO2, polymorph F1 (part 2 of 2)

Calculated with VASP (r²SCAN+rVV10).

The nominal charges in NaInAgHgO2 are Na +1, In +1, Ag +1, Hg +1 and O -2.

## Ordering F1-37 (Cm)

Its density was then held while many empty bands were found on other meshes. ε₂ is the sum of the squared dipoles of all the vertical transitions at each energy, broadened by Gaussians of 0.2 eV, and ε₁ follows from it by the Kramers–Kronig relation. This treats electrons and holes as independent, so it has no excitons, no local fields and no transitions that need a phonon. These are the optical run's main settings.

```
ENCUT = 600
NBANDS = 377
ISMEAR = 0
SIGMA = 0.2
METAGGA = R2SCAN
LUSE_VDW = True
BPARAM = 11.95
CPARAM = 0.0093
ICHARG = 11
LOPTICS = True
OMEGAMAX = 120
NEDOS = 12001
CSHIFT = 0.01
```

### Convergence

Bands cross the Fermi level, so there is no gap, and the free electrons screen light with a plasma energy ωp, which their velocities at the Fermi level set. The run has no spin. Magnetic order or a larger cell, which it doesn't allow, could open a gap. A run is complete up to its top band's lowest level, measured from the Fermi level, and VASP rounds the number of bands up to suit its processors.

On the 5×2×2 mesh VASP gives this tensor of ωp², in eV²:

```
 plasma frequency squared (from intraband transitions)
       6.327      -0.000       0.004
      -0.000      18.483      -0.000
       0.004      -0.000       0.001
```

On the 6×2×2 mesh VASP gives this tensor of ωp², in eV²:

```
 plasma frequency squared (from intraband transitions)
       9.163       0.000       0.004
       0.000       6.723      -0.000
       0.004      -0.000       0.000
```

On the 6×3×2 mesh VASP gives this tensor of ωp², in eV²:

```
 plasma frequency squared (from intraband transitions)
       6.344      -0.000       0.001
      -0.000       8.069      -0.000
       0.001      -0.000       0.001
```

| Mesh | Distinct points | Bands | Complete to (eV) | ωp² along x (eV²) | Along y | Along z |
| --- | --- | --- | --- | --- | --- | --- |
| 5×2×2 | 12 | 384 | 23.49 | 6.33 | 18.48 | 0.00 |
| 6×2×2 | 14 | 384 | 23.73 | 9.16 | 6.72 | 0.00 |
| 6×3×2 | 20 | 384 | 23.63 | 6.34 | 8.07 | 0.00 |

A metal's sums are rough, so the meshes are averaged. The free electrons add −ωp² / (ω (ω + iγ)) to the tensor, with an assumed damping γ of 0.1 eV. VASP's mean ωp² is 6.123 eV², whose root is 2.47 eV.

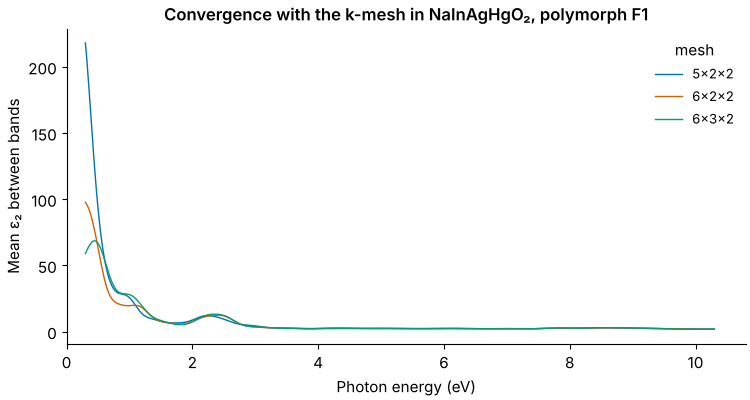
Ordering F1-37 (Cm). The mean ε₂ of transitions between bands on each k-mesh, as calculated, with no shift and no further smoothing.

### The spectrum

 These are rows of VASP's imaginary part, every 0.1 eV and then every 0.5, on the 6×3×2 mesh, which has only the transitions between bands.

```
  frequency dependent IMAGINARY DIELECTRIC FUNCTION (independent particle, no local field effects) density-density
     E(ev)      X         Y         Z
    0.100000   26.182687   55.990499    0.308087
    0.200000   57.540182   81.131091    0.525714
    0.300000   88.867731   87.576199    0.603449
    0.400000  111.538578   90.382871    0.610078
    0.500000  118.269355   81.643662    0.698247
    0.600000  102.105056   62.179709    1.027179
    0.700000   70.341273   48.483175    1.647414
    0.800000   43.101227   47.879978    2.387872
    0.900000   30.784626   52.296147    3.104617
    1.000000   29.704682   50.556408    3.839993
    1.100000   30.817026   39.504236    4.494861
    1.200000   27.225335   25.877784    4.928329
    1.300000   19.768941   16.587246    5.264302
    1.400000   13.424853   12.040496    5.622431
    1.500000    9.839446    9.452078    5.930274
    1.600000    7.502273    7.264873    6.117507
    1.700000    5.612750    5.578122    6.342545
    1.800000    4.299453    4.552389    7.145982
    1.900000    3.554218    4.061019    9.588884
    2.000000    3.382039    3.995403   14.720413
    2.100000    3.579707    4.020544   21.938553
    2.200000    3.732391    3.781092   28.580360
    2.300000    3.722490    3.362558   32.228012
    2.400000    3.601590    3.036518   32.813722
    2.500000    3.295714    2.814896   30.684465
    2.600000    2.769180    2.522204   24.979678
    2.700000    2.229655    2.185308   17.151325
    2.800000    1.930251    2.035798   11.042665
    2.900000    1.926608    2.123934    8.025756
    3.000000    2.082343    2.267379    6.596997
    3.100000    2.202072    2.386456    5.496074
    3.200000    2.183393    2.508912    4.559741
    3.300000    2.060926    2.523264    3.869363
    3.400000    1.948476    2.362609    3.451163
    3.500000    1.935894    2.185259    3.297994
    3.600000    2.010077    2.099690    3.259289
    3.700000    2.100024    2.064354    3.157004
    3.800000    2.155548    2.093185    2.974451
    3.900000    2.164143    2.216481    2.806844
    4.000000    2.135586    2.321366    2.717217
    4.100000    2.084279    2.327194    2.674624
    4.200000    2.041878    2.355282    2.615181
    4.300000    2.065986    2.491360    2.541314
    4.400000    2.172550    2.607947    2.474247
    4.500000    2.320779    2.544346    2.383459
    4.600000    2.485776    2.336361    2.268772
    4.700000    2.633109    2.198981    2.201314
    4.800000    2.689113    2.268602    2.216718
    4.900000    2.628700    2.472613    2.258987
    5.000000    2.508369    2.647227    2.265224
    5.100000    2.405004    2.691536    2.237030
    5.200000    2.357969    2.586161    2.208199
    5.300000    2.355077    2.382456    2.207674
    5.400000    2.366616    2.195461    2.258645
    5.500000    2.391080    2.099190    2.359076
    5.600000    2.438208    2.080441    2.460988
    5.700000    2.464617    2.100463    2.503615
    5.800000    2.419054    2.151580    2.484969
    5.900000    2.345582    2.267604    2.460652
    6.000000    2.321078    2.464621    2.458359
    6.100000    2.342214    2.650097    2.447088
    6.200000    2.358952    2.692162    2.405739
    6.300000    2.340166    2.588480    2.371327
    6.400000    2.276324    2.428796    2.369744
    6.500000    2.187684    2.271116    2.375502
    6.600000    2.131315    2.142634    2.365149
    6.700000    2.173561    2.066738    2.336603
    6.800000    2.323147    2.059040    2.299543
    6.900000    2.474859    2.102568    2.259880
    7.000000    2.498940    2.155843    2.199986
    7.100000    2.391556    2.200807    2.107670
    7.200000    2.256172    2.247279    2.014450
    7.300000    2.195500    2.315192    1.972173
    7.400000    2.275610    2.418163    1.990318
    7.500000    2.501774    2.555984    2.023482
    7.600000    2.808063    2.733872    2.027463
    7.700000    3.109436    2.924286    1.998030
    7.800000    3.316959    3.034792    1.959592
    7.900000    3.336133    3.004157    1.941415
    8.000000    3.167944    2.887717    1.966064
    8.100000    2.947973    2.813668    2.042940
    8.200000    2.824234    2.886686    2.162375
    8.300000    2.850901    3.095749    2.288140
    8.400000    2.983395    3.301944    2.367385
    8.500000    3.149078    3.364515    2.372047
    8.600000    3.317523    3.246947    2.329254
    8.700000    3.478391    3.007521    2.294328
    8.800000    3.558747    2.764924    2.295074
    8.900000    3.462296    2.631358    2.316120
    9.000000    3.213048    2.623538    2.335503
    9.100000    2.935491    2.667978    2.347592
    9.200000    2.720797    2.683186    2.345392
    9.300000    2.588128    2.638413    2.298304
    9.400000    2.495280    2.545672    2.177477
    9.500000    2.382921    2.425732    2.009205
    9.600000    2.243595    2.292263    1.853718
    9.700000    2.126587    2.151158    1.751400
    9.800000    2.091739    2.015119    1.717289
    9.900000    2.133082    1.907978    1.747532
   10.000000    2.154808    1.837755    1.815749
   10.100000    2.089380    1.793246    1.893721
   10.200000    1.997948    1.781813    1.989925
   10.300000    1.971306    1.832891    2.121669
   10.500000    2.021977    2.050697    2.315067
   11.000000    1.696504    1.653774    2.086090
   11.500000    1.548856    1.601908    1.881323
   12.000000    1.598440    1.492549    2.064730
   12.500000    1.612107    1.721649    2.012800
   13.000000    1.910799    2.021849    1.819972
   13.500000    2.105482    2.111922    1.812117
   14.000000    2.323926    2.292871    1.831987
   14.500000    1.952493    1.932128    2.580378
   15.000000    1.680748    1.820073    1.683879
   15.500000    1.346805    1.294981    1.320627
   16.000000    1.216558    1.183309    1.132232
   16.500000    1.076486    1.104978    1.006270
   17.000000    1.016713    0.979158    1.037086
   17.500000    0.956674    0.965536    1.019776
   18.000000    0.964699    0.957102    1.037456
   18.500000    0.999472    0.982974    1.061883
   19.000000    0.911270    0.928998    1.063391
   19.500000    0.951186    0.892029    1.024283
   20.000000    0.897843    0.908533    1.023046
   20.500000    0.872590    0.943902    1.027310
   21.000000    0.898296    0.980906    1.037928
   21.500000    0.896978    0.889273    0.940083
   22.000000    0.868858    0.844790    0.912714
   22.500000    0.852734    0.866982    0.887475
   23.000000    0.859009    0.878359    0.860601
```

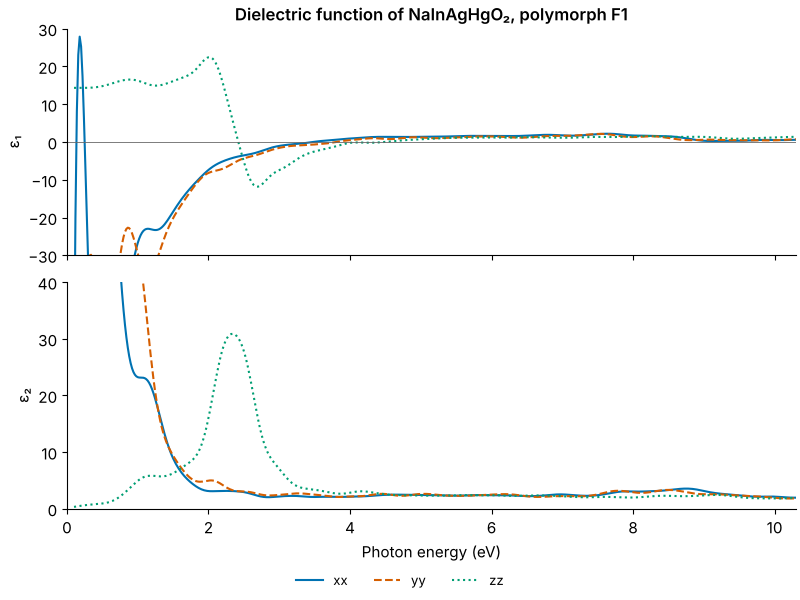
Ordering F1-37 (Cm). The real (top) and imaginary (bottom) diagonal parts of the dielectric tensor from independent transitions in r²SCAN+rVV10, with the free electrons' term. It is drawn from 0.1 eV, with the scales cut.

The table gives the tensor that results, in the axes above, each value as a mean over 0.02 eV. The complex index is n + ik = √ε, the absorption coefficient is α = 4πk/λ, and the reflectance face on is |(√ε − 1)/(√ε + 1)|². In the table n, k and α are those of the mean of the tensor's diagonal, and R is the mean over its three principal polarisations.

| Energy (eV) | ε₁ xx | ε₁ yy | ε₁ zz | ε₂ xx | ε₂ yy | ε₂ zz | n | k | α (1/µm) | R (%) |
| --- | --- | --- | --- | --- | --- | --- | --- | --- | --- | --- |
| 0.2 | 25.25 | -88.92 | 14.31 | 318.45 | 236.40 | 0.53 | 9.203 | 10.058 | 20.39 | 68.5 |
| 0.3 | -32.64 | -32.11 | 14.33 | 259.40 | 175.87 | 0.68 | 8.046 | 9.030 | 27.46 | 67.1 |
| 0.4 | -74.11 | -36.54 | 14.47 | 182.74 | 150.80 | 0.79 | 6.477 | 8.603 | 34.88 | 67.2 |
| 0.5 | -79.08 | -53.43 | 14.77 | 120.57 | 116.71 | 0.92 | 4.966 | 7.994 | 40.51 | 67.6 |
| 0.6 | -71.68 | -53.70 | 15.27 | 80.77 | 77.53 | 1.18 | 3.735 | 7.117 | 43.28 | 67.8 |
| 0.7 | -61.46 | -38.29 | 15.87 | 53.37 | 53.68 | 1.74 | 2.986 | 6.072 | 43.08 | 67.3 |
| 0.8 | -48.62 | -25.13 | 16.36 | 35.02 | 48.42 | 2.65 | 2.771 | 5.178 | 41.98 | 66.0 |
| 0.9 | -35.79 | -23.34 | 16.52 | 25.71 | 49.90 | 3.79 | 2.814 | 4.703 | 42.90 | 65.3 |
| 1.0 | -26.78 | -29.54 | 16.23 | 23.22 | 47.07 | 4.92 | 2.743 | 4.570 | 46.32 | 64.8 |
| 1.1 | -23.22 | -34.98 | 15.58 | 23.04 | 37.14 | 5.66 | 2.443 | 4.492 | 50.08 | 64.9 |
| 1.2 | -23.17 | -34.41 | 15.02 | 21.18 | 25.24 | 5.83 | 2.034 | 4.281 | 52.07 | 65.9 |
| 1.3 | -23.12 | -29.57 | 14.96 | 16.95 | 16.62 | 5.72 | 1.670 | 3.920 | 51.65 | 67.0 |
| 1.4 | -21.32 | -24.25 | 15.42 | 12.32 | 11.93 | 5.79 | 1.438 | 3.481 | 49.40 | 67.8 |
| 1.5 | -18.47 | -20.18 | 16.10 | 8.89 | 9.37 | 6.26 | 1.339 | 3.051 | 46.39 | 68.3 |
| 1.6 | -15.66 | -17.08 | 16.78 | 6.69 | 7.46 | 7.02 | 1.326 | 2.661 | 43.15 | 68.7 |
| 1.7 | -13.21 | -14.32 | 17.52 | 5.22 | 5.93 | 7.89 | 1.385 | 2.292 | 39.49 | 68.8 |
| 1.8 | -11.08 | -11.72 | 18.81 | 4.16 | 4.99 | 8.95 | 1.557 | 1.938 | 35.35 | 68.6 |
| 1.9 | -9.13 | -9.54 | 20.88 | 3.43 | 4.77 | 11.24 | 1.905 | 1.701 | 32.76 | 67.7 |
| 2.0 | -7.40 | -8.20 | 22.41 | 3.12 | 4.97 | 16.02 | 2.304 | 1.743 | 35.34 | 66.3 |
| 2.1 | -6.08 | -7.62 | 20.99 | 3.11 | 4.86 | 22.60 | 2.540 | 2.006 | 42.70 | 65.3 |
| 2.2 | -5.15 | -7.10 | 15.79 | 3.15 | 4.19 | 28.19 | 2.557 | 2.315 | 51.63 | 64.8 |
| 2.3 | -4.46 | -6.17 | 8.67 | 3.14 | 3.46 | 30.69 | 2.428 | 2.559 | 59.66 | 64.2 |
| 2.4 | -3.94 | -5.12 | 1.53 | 3.08 | 3.11 | 30.46 | 2.232 | 2.737 | 66.57 | 62.9 |
| 2.5 | -3.55 | -4.34 | -5.24 | 2.94 | 3.04 | 27.81 | 1.963 | 2.869 | 72.70 | 61.7 |
| 2.6 | -3.19 | -3.84 | -10.34 | 2.64 | 2.91 | 22.38 | 1.608 | 2.894 | 76.27 | 61.5 |
| 2.7 | -2.69 | -3.34 | -11.83 | 2.28 | 2.62 | 15.82 | 1.258 | 2.745 | 75.12 | 60.8 |
| 2.8 | -2.05 | -2.69 | -10.40 | 2.05 | 2.38 | 11.03 | 1.041 | 2.476 | 70.26 | 57.5 |
| 2.9 | -1.45 | -2.05 | -8.57 | 2.06 | 2.35 | 8.59 | 0.972 | 2.230 | 65.54 | 51.7 |
| 3.0 | -1.05 | -1.57 | -7.46 | 2.17 | 2.44 | 7.03 | 0.941 | 2.060 | 62.64 | 47.0 |
| 3.1 | -0.78 | -1.22 | -6.47 | 2.24 | 2.56 | 5.51 | 0.902 | 1.906 | 59.90 | 44.0 |
| 3.2 | -0.59 | -1.00 | -5.22 | 2.27 | 2.68 | 4.35 | 0.886 | 1.748 | 56.70 | 41.5 |
| 3.3 | -0.42 | -0.91 | -4.02 | 2.21 | 2.71 | 3.75 | 0.898 | 1.610 | 53.84 | 38.8 |
| 3.4 | -0.21 | -0.82 | -3.12 | 2.11 | 2.61 | 3.51 | 0.919 | 1.492 | 51.42 | 35.5 |
| 3.5 | 0.06 | -0.67 | -2.51 | 2.07 | 2.49 | 3.35 | 0.947 | 1.392 | 49.39 | 32.3 |
| 3.6 | 0.27 | -0.51 | -2.07 | 2.10 | 2.37 | 3.15 | 0.970 | 1.308 | 47.73 | 29.7 |
| 3.7 | 0.42 | -0.31 | -1.64 | 2.11 | 2.20 | 2.90 | 0.986 | 1.218 | 45.68 | 27.1 |
| 3.8 | 0.58 | -0.01 | -1.15 | 2.08 | 2.08 | 2.70 | 1.025 | 1.115 | 42.96 | 23.5 |
| 3.9 | 0.76 | 0.28 | -0.62 | 2.09 | 2.10 | 2.66 | 1.101 | 1.036 | 40.95 | 20.1 |
| 4.0 | 0.91 | 0.48 | -0.24 | 2.13 | 2.16 | 2.83 | 1.180 | 1.005 | 40.73 | 18.3 |
| 4.1 | 1.04 | 0.65 | -0.13 | 2.16 | 2.19 | 3.03 | 1.231 | 0.998 | 41.49 | 17.7 |
| 4.2 | 1.17 | 0.85 | -0.19 | 2.19 | 2.26 | 3.06 | 1.262 | 0.992 | 42.23 | 17.6 |
| 4.3 | 1.29 | 0.98 | -0.22 | 2.27 | 2.43 | 2.91 | 1.287 | 0.986 | 42.96 | 17.7 |
| 4.4 | 1.35 | 0.95 | -0.13 | 2.37 | 2.60 | 2.71 | 1.301 | 0.985 | 43.92 | 17.8 |
| 4.5 | 1.35 | 0.81 | 0.03 | 2.45 | 2.60 | 2.55 | 1.297 | 0.977 | 44.56 | 17.5 |
| 4.6 | 1.34 | 0.78 | 0.21 | 2.48 | 2.43 | 2.45 | 1.293 | 0.948 | 44.22 | 16.6 |
| 4.7 | 1.33 | 0.94 | 0.38 | 2.48 | 2.29 | 2.40 | 1.310 | 0.913 | 43.48 | 15.5 |
| 4.8 | 1.32 | 1.16 | 0.51 | 2.47 | 2.33 | 2.38 | 1.340 | 0.893 | 43.44 | 14.9 |
| 4.9 | 1.34 | 1.25 | 0.61 | 2.44 | 2.49 | 2.36 | 1.364 | 0.891 | 44.25 | 14.8 |
| 5.0 | 1.37 | 1.18 | 0.71 | 2.43 | 2.61 | 2.32 | 1.373 | 0.894 | 45.31 | 14.8 |
| 5.1 | 1.38 | 1.07 | 0.82 | 2.41 | 2.61 | 2.31 | 1.371 | 0.891 | 46.04 | 14.6 |
| 5.2 | 1.39 | 1.01 | 0.91 | 2.39 | 2.51 | 2.30 | 1.368 | 0.877 | 46.21 | 14.3 |
| 5.3 | 1.42 | 1.03 | 0.99 | 2.35 | 2.38 | 2.31 | 1.371 | 0.856 | 45.96 | 13.8 |
| 5.4 | 1.47 | 1.13 | 1.07 | 2.31 | 2.30 | 2.33 | 1.385 | 0.836 | 45.75 | 13.3 |
| 5.5 | 1.54 | 1.22 | 1.11 | 2.30 | 2.28 | 2.36 | 1.404 | 0.825 | 45.98 | 13.1 |
| 5.6 | 1.60 | 1.31 | 1.13 | 2.34 | 2.28 | 2.39 | 1.421 | 0.822 | 46.65 | 13.1 |
| 5.7 | 1.61 | 1.39 | 1.12 | 2.39 | 2.31 | 2.39 | 1.434 | 0.824 | 47.61 | 13.2 |
| 5.8 | 1.59 | 1.44 | 1.14 | 2.41 | 2.37 | 2.37 | 1.441 | 0.827 | 48.63 | 13.3 |
| 5.9 | 1.58 | 1.46 | 1.18 | 2.40 | 2.43 | 2.37 | 1.446 | 0.830 | 49.62 | 13.4 |
| 6.0 | 1.58 | 1.45 | 1.18 | 2.38 | 2.49 | 2.39 | 1.449 | 0.835 | 50.80 | 13.5 |
| 6.1 | 1.59 | 1.41 | 1.14 | 2.37 | 2.55 | 2.38 | 1.445 | 0.842 | 52.08 | 13.6 |
| 6.2 | 1.59 | 1.30 | 1.14 | 2.37 | 2.58 | 2.31 | 1.433 | 0.843 | 53.00 | 13.6 |
| 6.3 | 1.57 | 1.19 | 1.20 | 2.34 | 2.51 | 2.27 | 1.420 | 0.835 | 53.29 | 13.4 |
| 6.4 | 1.59 | 1.13 | 1.26 | 2.27 | 2.36 | 2.29 | 1.412 | 0.817 | 52.98 | 13.0 |
| 6.5 | 1.67 | 1.18 | 1.27 | 2.22 | 2.20 | 2.33 | 1.415 | 0.795 | 52.36 | 12.5 |
| 6.6 | 1.77 | 1.31 | 1.24 | 2.23 | 2.10 | 2.35 | 1.430 | 0.778 | 52.02 | 12.2 |
| 6.7 | 1.86 | 1.46 | 1.20 | 2.29 | 2.09 | 2.34 | 1.450 | 0.772 | 52.45 | 12.3 |
| 6.8 | 1.89 | 1.57 | 1.16 | 2.40 | 2.14 | 2.32 | 1.466 | 0.780 | 53.78 | 12.5 |
| 6.9 | 1.84 | 1.60 | 1.13 | 2.51 | 2.21 | 2.27 | 1.468 | 0.794 | 55.49 | 12.8 |
| 7.0 | 1.73 | 1.61 | 1.12 | 2.53 | 2.23 | 2.21 | 1.456 | 0.797 | 56.54 | 12.8 |
| 7.1 | 1.67 | 1.64 | 1.13 | 2.46 | 2.21 | 2.13 | 1.446 | 0.783 | 56.36 | 12.4 |
| 7.2 | 1.69 | 1.72 | 1.17 | 2.36 | 2.19 | 2.06 | 1.450 | 0.759 | 55.41 | 12.0 |
| 7.3 | 1.78 | 1.85 | 1.24 | 2.29 | 2.21 | 2.02 | 1.473 | 0.738 | 54.61 | 11.7 |
| 7.4 | 1.93 | 2.01 | 1.31 | 2.29 | 2.31 | 2.03 | 1.511 | 0.732 | 54.89 | 11.8 |
| 7.5 | 2.07 | 2.13 | 1.34 | 2.39 | 2.53 | 2.07 | 1.552 | 0.750 | 57.00 | 12.4 |
| 7.6 | 2.17 | 2.11 | 1.33 | 2.57 | 2.83 | 2.09 | 1.579 | 0.791 | 60.89 | 13.3 |
| 7.7 | 2.16 | 1.91 | 1.31 | 2.80 | 3.09 | 2.07 | 1.580 | 0.839 | 65.51 | 14.2 |
| 7.8 | 2.02 | 1.61 | 1.32 | 2.99 | 3.17 | 2.01 | 1.555 | 0.876 | 69.29 | 14.7 |
| 7.9 | 1.84 | 1.37 | 1.38 | 3.06 | 3.07 | 1.97 | 1.522 | 0.887 | 71.05 | 14.7 |
| 8.0 | 1.72 | 1.30 | 1.47 | 3.04 | 2.90 | 1.98 | 1.504 | 0.877 | 71.13 | 14.5 |
| 8.1 | 1.67 | 1.37 | 1.54 | 3.03 | 2.80 | 2.04 | 1.510 | 0.868 | 71.29 | 14.3 |
| 8.2 | 1.64 | 1.47 | 1.57 | 3.06 | 2.86 | 2.14 | 1.528 | 0.879 | 73.05 | 14.6 |
| 8.3 | 1.60 | 1.48 | 1.54 | 3.11 | 3.04 | 2.24 | 1.538 | 0.909 | 76.48 | 15.3 |
| 8.4 | 1.56 | 1.32 | 1.45 | 3.18 | 3.24 | 2.29 | 1.531 | 0.948 | 80.72 | 16.1 |
| 8.5 | 1.49 | 1.04 | 1.38 | 3.29 | 3.32 | 2.28 | 1.507 | 0.983 | 84.71 | 16.8 |
| 8.6 | 1.35 | 0.76 | 1.34 | 3.43 | 3.24 | 2.24 | 1.472 | 1.008 | 87.85 | 17.4 |
| 8.7 | 1.12 | 0.56 | 1.35 | 3.54 | 3.05 | 2.21 | 1.434 | 1.022 | 90.15 | 17.7 |
| 8.8 | 0.80 | 0.48 | 1.38 | 3.54 | 2.82 | 2.23 | 1.393 | 1.026 | 91.55 | 17.9 |
| 8.9 | 0.50 | 0.52 | 1.38 | 3.39 | 2.63 | 2.28 | 1.357 | 1.019 | 91.94 | 17.9 |
| 9.0 | 0.32 | 0.61 | 1.34 | 3.13 | 2.56 | 2.35 | 1.331 | 1.008 | 91.94 | 17.7 |
| 9.1 | 0.26 | 0.62 | 1.25 | 2.89 | 2.58 | 2.42 | 1.310 | 1.002 | 92.44 | 17.7 |
| 9.2 | 0.28 | 0.56 | 1.11 | 2.70 | 2.56 | 2.43 | 1.284 | 1.000 | 93.20 | 17.6 |
| 9.3 | 0.30 | 0.50 | 0.96 | 2.58 | 2.49 | 2.37 | 1.251 | 0.990 | 93.33 | 17.4 |
| 9.4 | 0.30 | 0.47 | 0.86 | 2.47 | 2.40 | 2.22 | 1.219 | 0.970 | 92.41 | 17.0 |
| 9.5 | 0.31 | 0.46 | 0.85 | 2.35 | 2.34 | 2.06 | 1.195 | 0.941 | 90.59 | 16.3 |
| 9.6 | 0.35 | 0.45 | 0.91 | 2.22 | 2.28 | 1.93 | 1.181 | 0.908 | 88.31 | 15.5 |
| 9.7 | 0.44 | 0.44 | 0.99 | 2.14 | 2.21 | 1.86 | 1.181 | 0.878 | 86.29 | 14.7 |
| 9.8 | 0.53 | 0.42 | 1.07 | 2.13 | 2.14 | 1.84 | 1.186 | 0.858 | 85.24 | 14.2 |
| 9.9 | 0.54 | 0.41 | 1.13 | 2.15 | 2.05 | 1.83 | 1.186 | 0.846 | 84.93 | 14.0 |
| 10.0 | 0.50 | 0.43 | 1.18 | 2.14 | 1.93 | 1.82 | 1.181 | 0.830 | 84.17 | 13.7 |
| 10.1 | 0.48 | 0.52 | 1.25 | 2.06 | 1.84 | 1.82 | 1.182 | 0.806 | 82.49 | 13.1 |
| 10.2 | 0.52 | 0.63 | 1.32 | 1.98 | 1.80 | 1.86 | 1.199 | 0.784 | 81.08 | 12.5 |
| 10.5 | 0.62 | 0.71 | 1.32 | 1.97 | 2.02 | 2.12 | 1.245 | 0.818 | 87.09 | 13.1 |
| 11.0 | 0.55 | 0.61 | 1.00 | 1.74 | 1.62 | 2.09 | 1.156 | 0.786 | 87.64 | 12.4 |
| 11.5 | 0.76 | 0.82 | 1.07 | 1.59 | 1.52 | 1.89 | 1.176 | 0.709 | 82.68 | 10.3 |
| 12.0 | 0.90 | 1.08 | 1.09 | 1.57 | 1.74 | 2.15 | 1.248 | 0.730 | 88.81 | 10.6 |
| 12.5 | 1.06 | 0.99 | 0.69 | 1.64 | 1.69 | 2.03 | 1.208 | 0.739 | 93.56 | 10.9 |
| 13.0 | 1.10 | 1.03 | 0.72 | 1.89 | 1.93 | 1.83 | 1.238 | 0.762 | 100.35 | 11.5 |
| 13.5 | 0.88 | 0.93 | 0.76 | 2.08 | 2.10 | 1.76 | 1.228 | 0.806 | 110.31 | 12.5 |
| 14.0 | 0.68 | 0.50 | 0.91 | 2.41 | 2.32 | 1.80 | 1.220 | 0.890 | 126.35 | 14.7 |
| 14.5 | 0.07 | 0.25 | 0.62 | 2.04 | 1.82 | 2.56 | 1.113 | 0.962 | 141.33 | 17.7 |
| 15.0 | 0.01 | 0.14 | -0.19 | 1.60 | 1.87 | 1.75 | 0.929 | 0.937 | 142.51 | 19.3 |
| 15.5 | 0.07 | -0.06 | 0.03 | 1.39 | 1.37 | 1.31 | 0.827 | 0.818 | 128.58 | 17.5 |
| 16.0 | 0.14 | 0.15 | 0.19 | 1.20 | 1.18 | 1.14 | 0.819 | 0.714 | 115.83 | 14.2 |
| 16.5 | 0.21 | 0.21 | 0.34 | 1.09 | 1.09 | 1.00 | 0.821 | 0.646 | 108.10 | 12.1 |
| 17.0 | 0.27 | 0.31 | 0.47 | 1.00 | 0.98 | 1.01 | 0.839 | 0.595 | 102.45 | 10.3 |
| 17.5 | 0.42 | 0.44 | 0.55 | 0.94 | 0.96 | 1.02 | 0.880 | 0.553 | 98.01 | 8.4 |
| 18.0 | 0.50 | 0.47 | 0.61 | 0.98 | 0.98 | 1.04 | 0.911 | 0.550 | 100.29 | 7.9 |
| 18.5 | 0.46 | 0.46 | 0.54 | 1.00 | 0.96 | 1.10 | 0.899 | 0.568 | 106.42 | 8.5 |
| 19.0 | 0.44 | 0.44 | 0.52 | 0.93 | 0.93 | 1.06 | 0.878 | 0.554 | 106.73 | 8.4 |
| 19.5 | 0.46 | 0.52 | 0.52 | 0.94 | 0.89 | 1.02 | 0.888 | 0.534 | 105.61 | 7.8 |
| 20.0 | 0.48 | 0.57 | 0.53 | 0.89 | 0.92 | 1.01 | 0.897 | 0.524 | 106.23 | 7.4 |
| 20.5 | 0.50 | 0.55 | 0.52 | 0.87 | 0.95 | 1.02 | 0.895 | 0.529 | 109.82 | 7.5 |
| 21.0 | 0.52 | 0.46 | 0.46 | 0.89 | 0.98 | 1.02 | 0.883 | 0.546 | 116.28 | 8.1 |
| 21.5 | 0.49 | 0.44 | 0.41 | 0.91 | 0.91 | 0.95 | 0.858 | 0.538 | 117.16 | 8.3 |
| 22.0 | 0.43 | 0.45 | 0.41 | 0.87 | 0.84 | 0.93 | 0.839 | 0.524 | 116.78 | 8.2 |
| 22.5 | 0.46 | 0.47 | 0.41 | 0.85 | 0.88 | 0.91 | 0.846 | 0.518 | 118.10 | 8.0 |
| 23.0 | 0.42 | 0.41 | 0.39 | 0.84 | 0.87 | 0.84 | 0.821 | 0.519 | 120.91 | 8.4 |

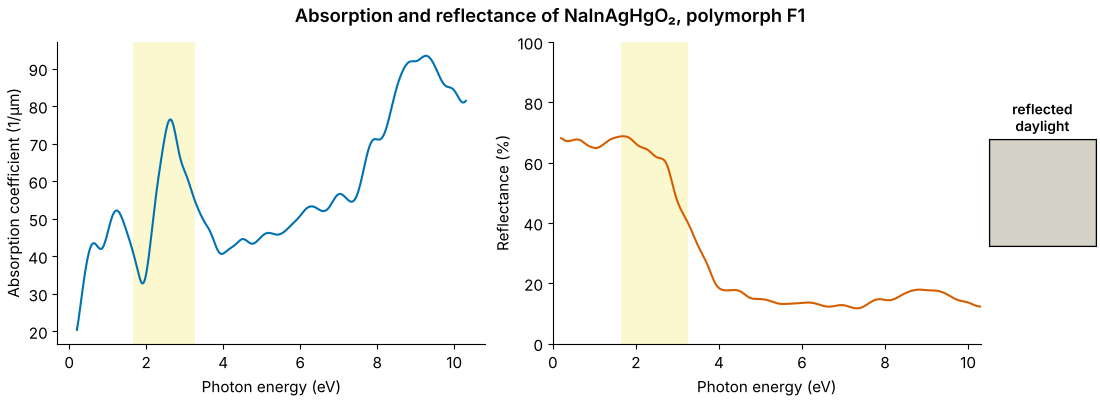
Ordering F1-37 (Cm). The absorption coefficient of the mean permittivity (left), and the reflectance face on as a mean over polarisations, smoothed by 0.05 eV (middle). Yellow marks the visible range. The square is the colour of reflected daylight.

Reflected daylight has the CIELAB coordinates L* 84, a* -1, b* 6, which is pale yellow.

These are the most prominent peaks of the mean ε₂ between bands below 10 eV, after smoothing by 0.1 eV.

| Energy (eV) | ε₂ |
| --- | --- |
| 2.32 | 12.00 |
| 8.58 | 2.95 |

### Energy loss and films

A fast electron loses energy in proportion to −Im(1/ε), which peaks at a plasmon, where ε₁ passes through zero. A peak at which ε₁ stays far from zero comes from transitions between bands, and the main plasmon can lie above the range shown. Local fields, which are left out, move such peaks. The curve is highest near the end of its range, and isn't reliable there, since local fields can damp such a rise strongly and the calculated bands are running out.

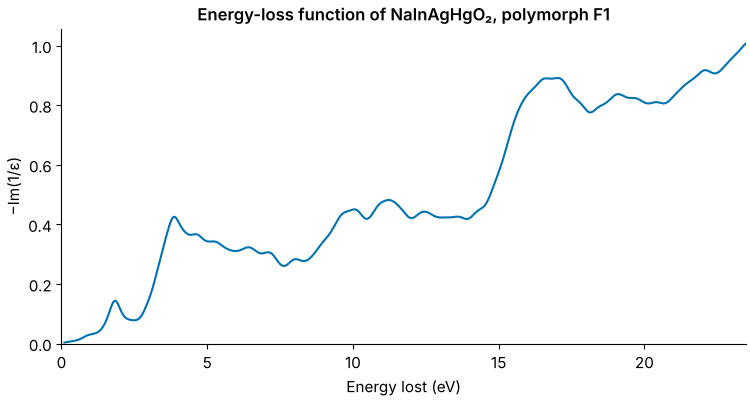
Ordering F1-37 (Cm). The loss function of the mean permittivity, as fast electrons would see it at small angles, smoothed by 0.1 eV.

| Peak (eV) | −Im(1/ε) | ε₁ there | ε₂ there |
| --- | --- | --- | --- |
| 3.86 | 0.43 | 0.01 | 2.27 |
| 17.02 | 0.89 | 0.35 | 0.99 |

This spectrum lacks the higher bands too, and wasn't run again with them, so its peak at 17.02 eV is probably too tall, as that of F1-1 was.

A free-standing film of thickness d passes the share |(1 − r²) e^(iδ) / (1 − r² e^(2iδ))|² of the light, with r = (√ε − 1)/(√ε + 1) and δ = 2π √ε d/λ. The table gives it in %, for the mean permittivity.

| Wavelength (nm) | 5 nm | 20 nm | 50 nm |
| --- | --- | --- | --- |
| 193 | 71.0 | 32.3 | 7.3 |
| 248 | 74.9 | 37.5 | 10.9 |
| 355 | 79.5 | 41.5 | 11.1 |
| 405 | 75.4 | 32.5 | 6.0 |
| 486 | 54.6 | 14.4 | 1.6 |
| 589 | 61.5 | 22.8 | 6.5 |
| 656 | 75.2 | 38.2 | 14.2 |
| 1064 | 59.0 | 17.6 | 3.2 |
| 1550 | 58.5 | 18.0 | 3.9 |
| 2500 | 42.8 | 9.5 | 1.8 |

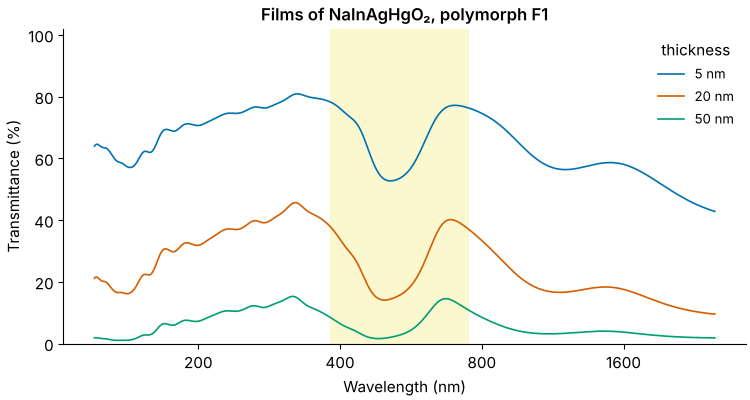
Ordering F1-37 (Cm). The transmittance of free-standing films of fine grains. Yellow marks the visible range.

### Error bars

Each value was found again on each mesh alone. Its error bar is their standard deviation. The meshes are close to each other, and all have the same count along a₃, so that covers only part of the sampling's error, and not the smearing, the functional or the assumed damping.

|  | Value | 5×2×2 | 6×2×2 | 6×3×2 | ± |
| --- | --- | --- | --- | --- | --- |
| Plasma edge along y, where ε₁ first rises through zero (eV) | 3.80 | 4.19 | 3.67 | 3.51 | 0.35 |
| Plasma energy of the free electrons, as a root mean square (eV) | 2.47 | 2.88 | 2.30 | 2.19 | 0.37 |
| Greatest principal plasma energy (eV) | 3.33 | 4.30 | 3.03 | 2.84 | 0.79 |
| Reflectance at 193 nm (%) | 12.9 | 12.9 | 12.9 | 13.1 | 0.1 |
| Reflectance at 450 nm (%) | 59.4 | 62.7 | 55.7 | 58.0 | 3.6 |
| Reflectance at 589 nm (%) | 65.2 | 72.5 | 58.7 | 61.9 | 7.2 |
| Reflectance at 1550 nm (%) | 66.0 | 70.1 | 64.4 | 62.1 | 4.1 |

## Means over the orderings

The weights are scaled to add to one: 0.712 and 0.288. The spread is the weighted standard deviation, and the error bar is the weighted mean of the orderings' own.

|  | F1-1 (Cm) | F1-37 (Cm) | Weighted mean | Spread |
| --- | --- | --- | --- | --- |
| Plasma energy of the free electrons, as a root mean square (eV) | 2.52 | 2.47 | 2.51 | 0.02 |
| Greatest principal plasma energy (eV) | 3.21 | 3.33 | 3.24 | 0.06 |
| Plasma edge along x, where ε₁ first rises through zero (eV) | 0.21 | 0.13 | 0.19 | 0.04 |
| Reflectance at 193 nm (%) | 12.3 | 12.9 | 12.5 ± 0.2 | 0.3 |
| Reflectance at 450 nm (%) | 57.8 | 59.4 | 58.3 ± 5.4 | 0.7 |
| Reflectance at 589 nm (%) | 65.0 | 65.2 | 65.1 ± 5.4 | 0.1 |
| Reflectance at 1550 nm (%) | 67.8 | 66.0 | 67.3 ± 5.1 | 0.8 |

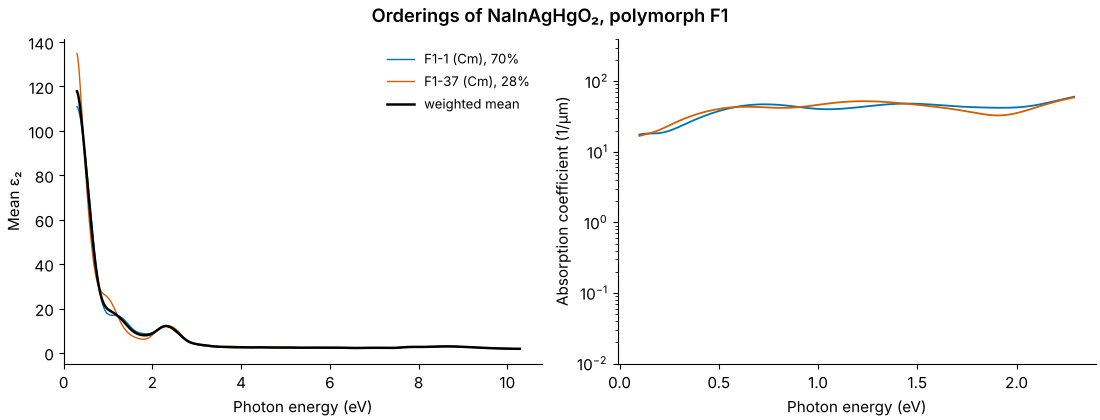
The mean ε₂ of each ordering, with the weight that it stands for at 300 K, and their weighted mean, smoothed by 0.05 eV (left), and each one's absorption near its edge (right). Any shift is each ordering's own.

## Limits

The means and the spread mix two methods: the principal plasma energies are BoltzTraP2's in F1-1 (Cm) (0.033, 2.964 and 3.207 eV, from a separate interpolation of the bands), and VASP's rougher ones in F1-37 (Cm).

Plasma edge along y, where ε₁ first rises through zero (eV), by ordering: 0.31, 3.80; no mean, as edges so far apart may be different crossings.

The filling is smeared by 0.2 eV, which lowers the plasma energy of a band not much wider than that. The error bars don't cover it.

Along an axis with only two k-points symmetry can cancel the velocity, so VASP's plasma energy along it is probably too low, and a value near zero isn't a result.

n, k, α, the loss function and the films use the plain mean of ε, which is rough wherever ε₁ has unlike signs along the axes.

Further known sources of error: the limited number of empty bands.
